# The vibrations of KTl2Zn12Ag6Au3F36

The nominal charges in KTl2Zn12Ag6Au3F36 are K +1, Tl +1, Zn +2, Ag +1, Au +1 and F -1. These are the harmonic vibrations of its low states, in a learned interatomic potential.

## S1, at 0.0 meV/atom

Harmonic phonons, in a supercell of 120 atoms: the mean frequency is 6.66 THz and the highest 16.35 THz.
This small supercell only interpolates most wave vectors, so imaginary modes in it are weak evidence of instability. They came out at q = (0.5, 0, 0), 0.60i THz (its cell is too large to follow); q = (0, 0.5, 0.5), 0.50i THz (its cell is too large to follow); q = (0, 0.5, 0), 0.48i THz (its cell is too large to follow).
On the mesh, 0.4% of the modes came out below 0.3i THz. Imaginary modes count as real in what follows.
The zero-point energy is 41.3 meV/atom. The vibrational free energy is -8.7 meV/atom at 300 K and -294.7 at 900 K, with entropies of 3.70 and 6.84 k per atom.

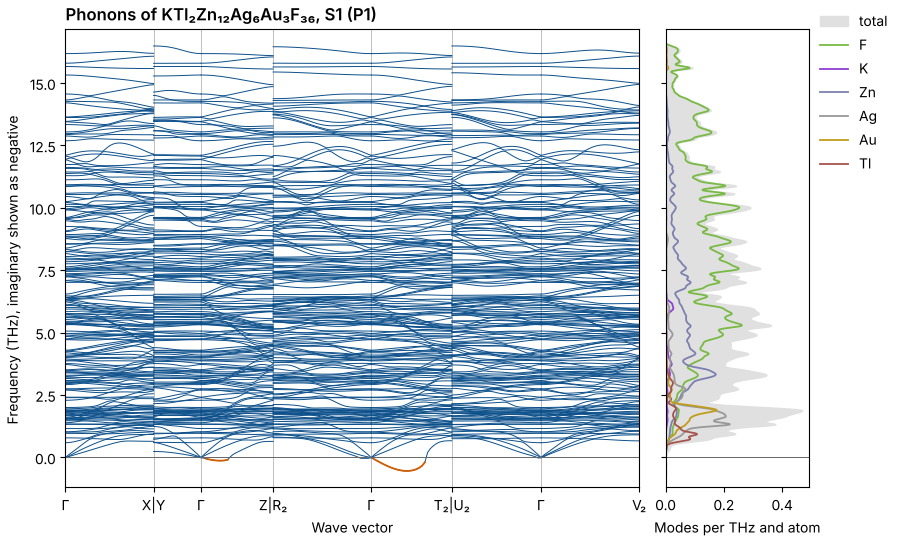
The phonon dispersion of S1, the lowest state, and its density of states by element, from finite displacements in a supercell of 960 atoms in the learned potential, with no splitting of longitudinal and transverse optical modes at Γ. A branch dips to 0.55i THz, but only where it is interpolated: at the wave vectors that the supercell holds, none is imaginary. The search's smaller supercell had given 0.60i THz at q = (0.5, 0, 0), which this one doesn't bear out. The top tenth of the frequency range, which ends near 16.5 THz, is 91% F by kinetic energy, and the lowest 15% of the modes are 41% Ag, 24% Au and 17% Tl.

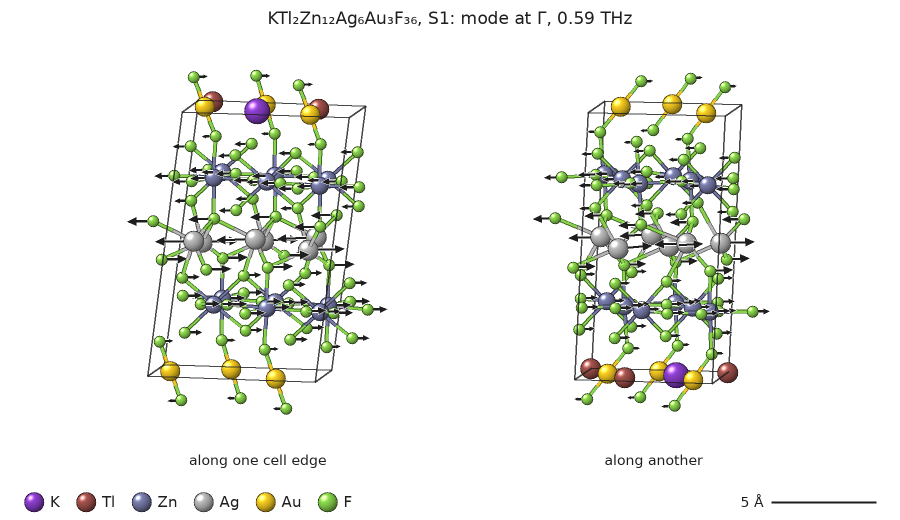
The lowest optical mode at Γ, in S1: 0.59 THz (20 cm⁻¹). By kinetic energy it is 65% Ag, 18% Zn and 17% F. The arrows give the atoms' displacements, much enlarged and seen along two edges of the cell. Those under 15% of the largest are left out.

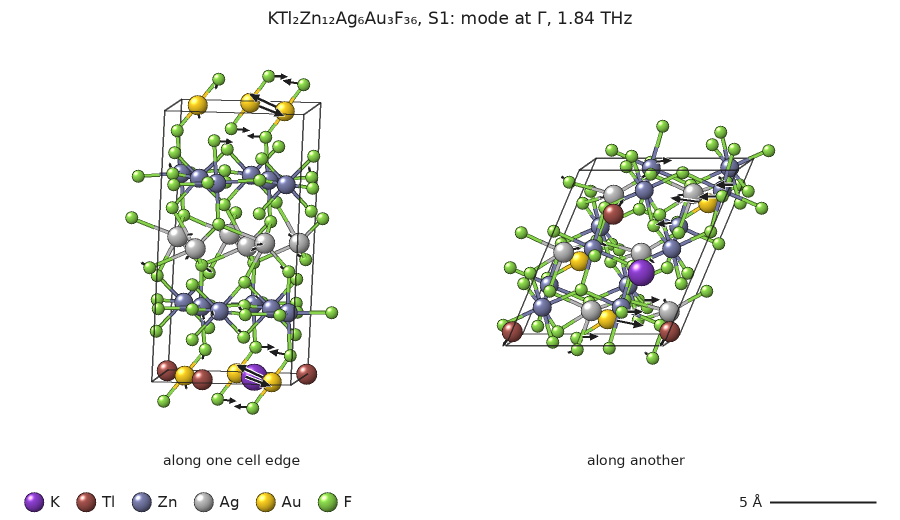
The mode at Γ in which Au carries most of the motion, in S1: 1.84 THz (61 cm⁻¹). By kinetic energy it is 79% Au. The arrows give the atoms' displacements, much enlarged and seen along two edges of the cell. Those under 15% of the largest are left out.

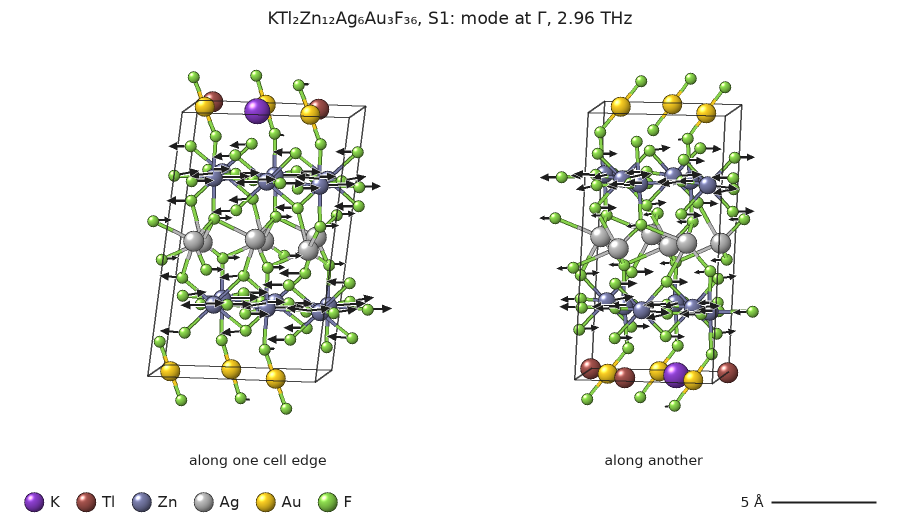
The mode at Γ in which Zn carries most of the motion, in S1: 2.96 THz (99 cm⁻¹). By kinetic energy it is 75% Zn and 24% F. The arrows give the atoms' displacements, much enlarged and seen along two edges of the cell. Those under 15% of the largest are left out.

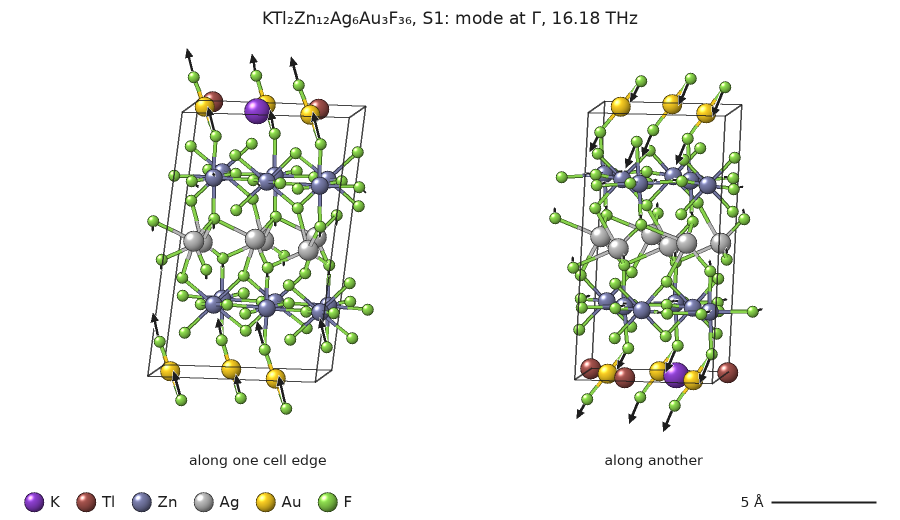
The highest mode at Γ, in S1: 16.18 THz (540 cm⁻¹). By kinetic energy it is 90% F. The arrows give the atoms' displacements, much enlarged and seen along two edges of the cell. Those under 15% of the largest are left out.
